# The orderings of BaCaPb4Br2O5 on framework F3

The nominal charges in BaCaPb4Br2O5 are Ba +2, Ca +2, Pb +2, Br -1 and O -2. This lists ways in which its elements can be arranged on one framework, each relaxed, atoms and cell together. These energies come from a learned interatomic potential, not from DFT, and are for static structures at zero pressure.

Framework F3 was taken from state S7. In its cell of 52 atoms, Ca, Ba and Pb share sites, which gives 51482970 arrangements. With the shared sites taken as alike it has space group Pc, and 2 symmetry operations map the cell on itself. 781 distinct ones were relaxed. A lattice cluster expansion proposed most of them, by importance sampling, but every energy is the potential's own. In 189 the atoms left the framework as they relaxed.

The mean cell, in Å and degrees: a 7.172, b 12.231, c 13.858, α 90.0, β 89.7, γ 89.9
Its other atoms, in fractional coordinates:
Br 0.311 0.998 0.464
Br 0.050 0.960 0.216
Br 0.309 0.495 0.371
Br 0.069 0.482 0.116
Br 0.817 0.998 0.963
Br 0.551 0.033 0.714
Br 0.807 0.508 0.863
Br 0.570 0.512 0.613
O 0.837 0.641 0.370
O 0.591 0.594 0.163
O 0.523 0.804 0.072
O 0.543 0.795 0.280
O 0.794 0.863 0.457
O 0.783 0.129 0.408
O 0.540 0.091 0.177
O 0.580 0.288 0.058
O 0.609 0.297 0.265
O 0.846 0.365 0.435
O 0.340 0.637 0.931
O 0.076 0.705 0.560
O 0.036 0.901 0.672
O 0.099 0.702 0.765
O 0.282 0.872 0.905
O 0.292 0.140 0.960
O 0.028 0.195 0.571
O 0.085 0.406 0.658
O 0.056 0.211 0.777
O 0.330 0.367 0.881
The shared sites:
1 0.773 0.752 0.165
2 0.342 0.706 0.180
3 0.050 0.773 0.409
4 0.582 0.726 0.430
5 0.632 0.988 0.322
6 0.370 0.986 0.060
7 0.792 0.199 0.157
8 0.366 0.247 0.174
9 0.043 0.225 0.411
10 0.583 0.273 0.425
11 0.763 0.492 0.276
12 0.491 0.493 0.016
13 0.281 0.791 0.655
14 0.855 0.751 0.672
15 0.543 0.775 0.914
16 0.081 0.733 0.922
17 0.142 0.011 0.817
18 0.864 0.017 0.558
19 0.267 0.254 0.661
20 0.834 0.293 0.681
21 0.540 0.229 0.909
22 0.076 0.273 0.927
23 0.255 0.514 0.776
24 0.988 0.506 0.518

Each line gives the elements on the shared sites in that order, the space group before relaxing if it isn't P1, the number of arrangements that symmetry makes the same as this one, the relaxed volume in Å³/atom, and the energy in meV per atom above the lowest state of BaCaPb4Br2O5 that the search found. These are the 100 lowest of the 781, in no order.

Pb Pb Pb Pb Ba Ca Pb Pb Pb Pb Ca Ca Pb Pb Pb Pb Ba Ba Pb Pb Pb Pb Ba Ca, ×2, 22.50, +22.6
Pb Pb Pb Pb Ca Ca Pb Pb Pb Pb Ca Ba Pb Pb Pb Pb Ca Ba Pb Pb Pb Pb Ba Ba, ×2, 22.50, +22.6
Pb Ba Pb Pb Ca Ba Pb Pb Pb Pb Ca Pb Pb Pb Pb Pb Ba Ca Pb Pb Pb Pb Ba Ca, ×2, 22.57, +36.4
Pb Pb Ca Pb Ca Ba Pb Pb Pb Pb Pb Ba Pb Pb Pb Pb Ba Ca Pb Pb Pb Pb Ba Ca, ×2, 22.52, +38.4
Pb Pb Pb Pb Ca Ba Ba Pb Pb Pb Ca Ba Pb Pb Pb Pb Ba Ca Pb Pb Pb Pb Pb Ca, ×2, 22.55, +32.4
Pb Pb Pb Pb Ba Ba Pb Pb Pb Pb Ca Ba Pb Pb Pb Pb Ca Ca Pb Pb Pb Pb Ca Ba, ×2, 22.65, +27.6
Pb Pb Pb Pb Ba Ca Pb Pb Pb Pb Ca Ba Pb Pb Pb Pb Ca Ba Pb Pb Pb Pb Ba Ca, ×2, 22.56, +27.3
Pb Pb Pb Ba Ca Pb Pb Pb Pb Pb Ca Ba Pb Pb Pb Pb Ba Ca Pb Pb Pb Pb Ba Ca, ×2, 22.52, +38.1
Pb Pb Pb Pb Ca Ba Pb Ba Pb Pb Ca Ba Pb Pb Pb Pb Pb Ca Pb Pb Pb Pb Ba Ca, ×2, 22.64, +38.5
Pb Pb Pb Pb Pb Ba Pb Pb Pb Pb Ba Ca Pb Ba Pb Pb Ca Ca Pb Pb Pb Pb Ba Ca, ×2, 22.55, +39.7
Pb Pb Pb Pb Ba Ba Pb Pb Pb Pb Ca Ca Pb Pb Pb Pb Ca Ba Pb Pb Pb Pb Ba Ca, ×2, 22.53, +26.5
Pb Pb Pb Pb Ca Pb Pb Pb Pb Pb Ca Ba Ba Pb Pb Pb Ba Ca Pb Pb Pb Pb Ba Ca, ×2, 22.57, +35.3
Pb Ba Pb Pb Ca Pb Pb Pb Pb Pb Ca Ba Pb Pb Pb Pb Ba Ca Pb Pb Pb Pb Ba Ca, ×2, 22.55, +35.6
Ba Pb Pb Pb Ca Ba Pb Pb Pb Pb Ca Ba Pb Pb Pb Pb Pb Ca Pb Pb Pb Pb Ba Ca, ×2, 22.62, +34.4
Pb Pb Pb Pb Ba Ba Pb Pb Pb Pb Ba Ca Pb Pb Pb Pb Ca Ca Pb Pb Pb Pb Ba Ca, ×2, 22.55, +24.8
Pb Pb Pb Pb Ca Ba Pb Pb Pb Pb Ba Ba Pb Pb Pb Pb Ca Ba Pb Pb Pb Pb Ca Ca, ×2, 22.55, +24.8
Pb Pb Pb Pb Ba Ca Pb Pb Pb Pb Ba Ba Pb Pb Pb Pb Ca Ca Pb Pb Pb Pb Ba Ca, ×2, 22.58, +26.6
Pb Pb Pb Pb Ca Pb Pb Pb Pb Pb Ca Ba Pb Pb Pb Pb Ba Ca Pb Ba Pb Pb Ba Ca, ×2, 22.55, +32.4
Pb Pb Pb Pb Ca Pb Pb Pb Pb Pb Ba Ca Pb Pb Pb Pb Ca Ba Pb Pb Pb Ba Ca Ba, ×2, 22.52, +38.1
Pb Pb Pb Pb Ba Ca Pb Pb Pb Pb Ba Ca Pb Ba Pb Pb Ba Pb Pb Pb Pb Pb Ca Ca, ×2, 22.56, +38.8
Pb Pb Pb Pb Ba Ba Pb Pb Pb Pb Ba Pb Ba Pb Pb Pb Ca Ca Pb Pb Pb Pb Ca Ca, ×2, 22.53, +39.5
Pb Pb Pb Pb Ca Ba Pb Pb Pb Pb Ca Pb Pb Pb Pb Pb Ba Ca Pb Ba Pb Pb Ba Ca, ×2, 22.67, +32.6
Pb Pb Pb Pb Ca Ba Pb Pb Pb Pb Ba Ca Pb Pb Pb Pb Ca Ca Pb Pb Pb Pb Ba Ba, ×2, 22.52, +26.5
Ba Pb Pb Pb Ca Pb Pb Pb Pb Pb Ca Ba Pb Pb Pb Pb Ca Ba Pb Pb Pb Pb Ca Ba, ×2, 22.64, +35.8
Pb Pb Pb Pb Ca Ca Pb Pb Pb Pb Ba Ba Pb Pb Pb Pb Ca Ca Pb Pb Pb Pb Ba Ba, ×1, 22.45, +23.7
Pb Pb Pb Pb Ba Ca Pb Pb Pb Pb Ba Ca Pb Pb Pb Pb Ba Ca Pb Pb Pb Pb Ba Ca, ×1, 22.60, +18.7
Pb Pb Pb Ba Ca Ba Pb Pb Pb Pb Ca Ba Pb Pb Pb Pb Pb Ca Pb Pb Pb Pb Ba Ca, ×2, 22.60, +36.4
Pb Pb Pb Pb Ca Ba Pb Pb Pb Pb Ca Ba Pb Pb Pb Pb Pb Ca Pb Pb Pb Ba Ba Ca, ×2, 22.67, +38.8
Pb Ba Pb Pb Ca Ba Pb Pb Pb Pb Pb Ba Pb Pb Pb Pb Ba Ca Pb Pb Pb Pb Ca Ca, ×2, 22.47, +35.7
Pb Pb Pb Pb Ba Pb Pb Pb Pb Pb Ca Ca Pb Ba Pb Pb Ba Ca Pb Pb Pb Pb Ba Ca, ×2, 22.60, +37.6
Pb Pb Pb Pb Ca Ba Pb Pb Pb Pb Ba Ba Pb Pb Pb Pb Ba Ca Pb Pb Pb Pb Ca Ca, ×2, 22.49, +23.4
Pb Pb Ba Pb Ca Ba Pb Pb Pb Pb Ca Pb Pb Pb Pb Pb Ba Ca Pb Pb Pb Pb Ba Ca, ×2, 22.60, +36.4
Pb Pb Ba Pb Ca Pb Pb Pb Pb Pb Ca Ba Pb Pb Pb Pb Ba Ca Pb Pb Pb Pb Ba Ca, ×2, 22.51, +36.4
Pb Pb Pb Pb Ca Ba Pb Pb Pb Pb Ca Ba Pb Pb Pb Pb Pb Ca Pb Pb Ba Pb Ba Ca, ×2, 22.64, +35.5
Pb Pb Pb Pb Ba Ca Pb Pb Pb Pb Ca Ca Ba Pb Pb Pb Ca Ba Pb Pb Pb Pb Ba Pb, ×2, 22.57, +39.3
Pb Pb Pb Pb Ca Ba Pb Pb Pb Ba Ca Ba Pb Pb Pb Pb Pb Ca Pb Pb Pb Pb Ba Ca, ×2, 22.65, +39.5
Pb Pb Pb Pb Ca Ba Pb Pb Ba Pb Ca Pb Pb Pb Pb Pb Ba Ca Pb Pb Pb Pb Ba Ca, ×2, 22.65, +39.5
Pb Pb Pb Pb Ba Ca Pb Ba Pb Pb Ba Ca Pb Pb Pb Pb Ca Pb Pb Pb Pb Pb Ca Ba, ×2, 22.52, +34.5
Pb Pb Pb Pb Ba Ca Ba Pb Pb Pb Ba Ca Pb Pb Pb Pb Ba Pb Pb Pb Pb Pb Ca Ca, ×2, 22.54, +38.8
Pb Pb Pb Pb Ba Ba Pb Pb Pb Pb Ca Ba Pb Pb Pb Pb Ca Ca Pb Pb Pb Pb Ba Ca, ×2, 22.64, +28.2
Pb Pb Pb Pb Ca Ba Pb Pb Pb Pb Ca Ba Pb Pb Pb Pb Ba Ca Ba Pb Pb Pb Pb Ca, ×2, 22.45, +37.3
Pb Pb Pb Pb Ba Ba Pb Pb Pb Pb Ba Ca Pb Pb Pb Pb Pb Ca Pb Pb Ba Pb Ca Ca, ×2, 22.41, +38.9
Pb Pb Pb Pb Ca Ca Pb Pb Pb Pb Ca Ba Pb Pb Pb Pb Ba Ca Pb Pb Pb Pb Ba Ba, ×2, 22.59, +26.4
Pb Pb Pb Pb Ca Pb Pb Pb Pb Pb Ca Ba Pb Pb Pb Pb Ba Ca Pb Pb Pb Ba Ba Ca, ×2, 22.53, +37.2
Pb Pb Pb Pb Ba Ca Pb Pb Pb Pb Ca Ca Pb Pb Pb Pb Ba Ba Pb Pb Pb Pb Ca Ba, ×2, 22.59, +26.3
Pb Pb Pb Pb Ba Ba Pb Pb Pb Pb Ca Ca Pb Pb Pb Pb Ba Ca Pb Pb Pb Pb Ba Ca, ×2, 22.56, +23.6
Pb Pb Pb Pb Ca Ba Pb Pb Pb Pb Ca Ba Pb Pb Pb Pb Ca Ca Pb Pb Pb Pb Ba Ba, ×2, 22.56, +23.5
Pb Pb Pb Pb Ba Ba Pb Pb Pb Pb Ca Ca Pb Pb Pb Pb Ca Ba Pb Pb Pb Pb Ca Ba, ×2, 22.52, +22.7
Pb Pb Pb Pb Ca Ba Pb Pb Pb Pb Ca Pb Pb Pb Pb Pb Ba Ca Pb Pb Pb Ba Ba Ca, ×2, 22.64, +35.5
Pb Pb Pb Pb Ca Ca Pb Pb Pb Pb Ba Pb Pb Pb Pb Pb Ba Ca Pb Ba Pb Pb Ba Ca, ×2, 22.57, +34.1
Pb Pb Pb Pb Ca Pb Pb Pb Pb Pb Ca Ba Pb Pb Pb Pb Ba Ca Pb Pb Ba Pb Ba Ca, ×2, 22.57, +38.5
Pb Pb Pb Pb Ba Ca Pb Pb Pb Pb Ca Ba Pb Pb Pb Pb Ba Ca Pb Pb Pb Pb Ba Ca, ×2, 22.64, +25.3
Pb Pb Pb Pb Ca Ba Pb Pb Pb Pb Ca Ba Pb Ba Pb Pb Ba Ca Pb Pb Pb Pb Pb Ca, ×2, 22.54, +35.3
Pb Pb Ba Pb Ca Ba Pb Pb Pb Pb Ca Ba Pb Pb Pb Pb Pb Ca Pb Pb Pb Pb Ba Ca, ×2, 22.61, +37.6
Pb Pb Pb Pb Ba Ca Pb Pb Pb Pb Ba Ca Pb Pb Pb Pb Ca Ca Pb Pb Pb Pb Ba Ba, ×2, 22.52, +22.7
Pb Pb Pb Pb Ca Pb Ba Pb Pb Pb Ca Ba Pb Pb Pb Pb Ba Ca Pb Pb Pb Pb Ba Ca, ×2, 22.53, +33.4
Pb Pb Pb Pb Ca Ba Pb Pb Pb Pb Ba Ca Pb Pb Pb Pb Ba Ca Pb Pb Pb Pb Ba Ca, ×2, 22.54, +22.1
Pb Pb Pb Pb Pb Ca Pb Pb Pb Pb Ba Ca Ba Pb Pb Pb Ca Ba Pb Pb Pb Pb Ba Ca, ×2, 22.65, +39.4
Pb Pb Pb Pb Ba Ca Pb Pb Pb Pb Ba Ba Pb Pb Pb Pb Ca Ba Pb Pb Pb Pb Ca Ca, ×2, 22.64, +28.2
Pb Pb Pb Pb Ca Ba Pb Pb Pb Pb Ca Ba Ba Pb Pb Pb Ba Ca Pb Pb Pb Pb Pb Ca, ×2, 22.56, +35.6
Pb Ba Pb Pb Ca Ba Pb Pb Pb Pb Ca Ba Pb Pb Pb Pb Ba Ca Pb Pb Pb Pb Pb Ca, ×2, 22.57, +35.3
Pb Pb Pb Ba Ca Ba Pb Pb Pb Pb Ca Ba Pb Pb Pb Pb Ba Ca Pb Pb Pb Pb Pb Ca, ×2, 22.51, +36.3
Pb Pb Pb Pb Ca Ba Pb Pb Pb Pb Ba Ba Pb Pb Pb Pb Ca Ca Pb Pb Pb Pb Ba Ca, ×2, 22.52, +23.8
Pb Pb Pb Pb Ba Ba Pb Pb Pb Pb Ba Ca Pb Pb Pb Pb Ca Ba Pb Pb Pb Pb Ca Ca, ×2, 22.52, +23.8
Pb Pb Pb Pb Ca Ba Pb Pb Pb Pb Ca Ba Pb Pb Pb Pb Ca Ba Pb Pb Pb Pb Ba Ca, ×2, 22.54, +22.1
Pb Ba Pb Pb Pb Ca Pb Pb Pb Pb Ca Ba Pb Pb Pb Pb Ba Ca Pb Pb Pb Pb Ba Ca, ×2, 22.57, +38.7
Pb Pb Pb Pb Ca Ba Pb Pb Pb Pb Ca Ba Pb Pb Pb Pb Ba Ca Pb Ba Pb Pb Pb Ca, ×2, 22.53, +33.4
Pb Pb Pb Pb Ca Ba Pb Pb Pb Pb Ca Ba Pb Pb Pb Pb Ba Ca Pb Pb Pb Pb Ca Ba, ×2, 22.64, +25.3
Pb Pb Pb Pb Pb Ba Pb Pb Pb Pb Ca Ca Ba Pb Pb Pb Ca Ba Pb Pb Pb Pb Ca Ba, ×2, 22.57, +34.1
Pb Pb Pb Pb Ca Ba Pb Ba Pb Pb Ca Ba Pb Pb Pb Pb Ba Ca Pb Pb Pb Pb Pb Ca, ×2, 22.49, +37.6
Pb Pb Pb Pb Ca Pb Pb Pb Pb Pb Ba Ca Pb Ba Pb Pb Ba Ca Pb Pb Pb Pb Ba Ca, ×2, 22.50, +37.7
Pb Pb Pb Pb Ca Ca Pb Pb Pb Pb Ca Ba Pb Pb Pb Pb Ba Ba Pb Pb Pb Pb Ba Ca, ×2, 22.50, +23.4
Pb Pb Pb Pb Ca Ca Pb Pb Pb Pb Ba Ca Ba Pb Pb Pb Ba Pb Pb Pb Pb Pb Ba Ca, ×2, 22.48, +36.8
Pb Pb Pb Pb Ca Ba Pb Pb Pb Pb Ca Ba Pb Pb Pb Pb Pb Ca Ba Pb Pb Pb Ba Ca, ×2, 22.61, +37.8
Pb Pb Pb Pb Ca Pb Ba Pb Pb Pb Ba Ca Pb Pb Pb Pb Ca Ba Pb Pb Pb Pb Ca Ba, ×2, 22.54, +35.7
Pb Pb Pb Pb Ba Ca Pb Pb Pb Pb Ca Ba Pb Pb Pb Pb Ba Ba Pb Pb Pb Pb Ca Ca, ×2, 22.61, +29.5
Pb Pb Pb Pb Ca Ba Pb Pb Pb Pb Ca Ba Pb Pb Pb Pb Ba Ca Pb Pb Pb Pb Ba Ca, ×2, 22.54, +18.6
Pb Pb Pb Pb Ba Ba Pb Pb Pb Pb Ca Ca Pb Pb Pb Pb Ca Ca Pb Pb Pb Pb Ba Ba, ×2, 22.58, +30.0
Pb Pb Pb Pb Ca Ba Pb Pb Pb Pb Ca Ba Pb Pb Pb Pb Ca Ba Pb Pb Pb Pb Ca Ba, ×1, 22.60, +18.7
Pb Pb Pb Pb Ca Ba Pb Pb Pb Pb Ba Pb Pb Pb Pb Pb Ca Ca Ba Pb Pb Pb Ca Ba, ×2, 22.53, +39.8
Pb Pb Ba Pb Ca Ba Pb Pb Pb Pb Pb Ca Pb Pb Pb Pb Ba Ca Pb Pb Pb Pb Ba Ca, ×2, 22.51, +38.1
Pb Pb Pb Ca Ca Ba Pb Pb Pb Pb Pb Ba Pb Pb Pb Pb Ba Ca Pb Pb Pb Pb Ba Ca, ×2, 22.48, +38.3
Pb Pb Pb Pb Ba Ba Pb Pb Pb Pb Ca Ca Pb Pb Pb Pb Ba Ba Pb Pb Pb Pb Ca Ca, ×1, 22.46, +23.7
Pb Pb Pb Pb Ba Ca Pb Pb Pb Pb Ca Ca Pb Pb Pb Pb Ba Ca Pb Pb Pb Pb Ba Ba, ×2, 22.65, +27.6
Pb Pb Pb Pb Pb Ca Pb Pb Pb Pb Ba Ca Pb Pb Pb Pb Ca Ba Pb Ba Pb Pb Ca Ba, ×2, 22.63, +35.4
Pb Pb Pb Pb Ba Ba Pb Pb Pb Pb Ba Ca Ba Pb Pb Pb Ca Pb Pb Pb Pb Pb Ca Ca, ×2, 22.52, +36.7
Ba Pb Pb Pb Ca Ba Pb Pb Pb Pb Ca Ca Pb Pb Pb Pb Ba Pb Pb Pb Pb Pb Ba Ca, ×2, 22.41, +37.8
Pb Pb Ba Pb Ca Ba Pb Pb Pb Pb Ca Ba Pb Pb Pb Pb Ba Ca Pb Pb Pb Pb Pb Ca, ×2, 22.52, +38.1
Pb Pb Pb Pb Ba Ba Pb Pb Pb Pb Ca Ba Pb Pb Pb Pb Ca Ba Pb Pb Pb Pb Ca Ca, ×2, 22.58, +26.6
Pb Pb Pb Pb Ca Ba Pb Pb Pb Pb Ca Ba Pb Ba Pb Pb Pb Ca Pb Pb Pb Pb Ba Ca, ×2, 22.58, +36.3
Pb Pb Pb Pb Ca Ba Pb Pb Pb Pb Ca Ba Pb Pb Pb Pb Ba Ca Pb Pb Pb Ba Pb Ca, ×2, 22.57, +38.5
Pb Pb Pb Pb Ca Ba Pb Pb Pb Pb Ba Ca Pb Pb Pb Pb Ca Ba Pb Pb Pb Pb Ba Ca, ×1, 22.61, +26.0
Pb Pb Pb Pb Ca Ba Pb Pb Pb Pb Ba Ca Pb Pb Pb Pb Ba Ca Pb Ba Pb Pb Pb Ca, ×2, 22.51, +36.4
Pb Pb Pb Pb Ba Ba Pb Pb Pb Pb Ba Ba Pb Pb Pb Pb Ca Ca Pb Pb Pb Pb Ca Ca, ×2, 22.54, +26.8
Pb Pb Pb Pb Ca Ba Pb Pb Pb Pb Ca Ba Pb Pb Pb Pb Pb Ba Pb Pb Ba Pb Ca Ca, ×2, 22.57, +38.4
Pb Pb Pb Pb Ca Ba Pb Pb Pb Pb Ca Pb Pb Ba Pb Pb Ba Ca Pb Pb Pb Pb Ba Ca, ×2, 22.62, +34.4
Pb Pb Pb Pb Ca Pb Pb Pb Pb Pb Ca Ba Pb Pb Pb Pb Ba Ca Ba Pb Pb Pb Ba Ca, ×2, 22.49, +37.6
Pb Pb Ba Pb Ca Ca Pb Pb Pb Pb Ba Ca Pb Pb Pb Pb Ba Pb Pb Pb Pb Pb Ba Ca, ×2, 22.39, +37.5
Pb Pb Pb Pb Ba Ca Pb Pb Pb Pb Ba Ca Pb Pb Pb Pb Pb Ca Pb Ba Pb Pb Ba Ca, ×2, 22.66, +34.3
Pb Pb Pb Pb Ba Ca Pb Pb Pb Pb Ba Ca Pb Pb Pb Pb Ca Ba Ba Pb Pb Pb Pb Ca, ×2, 22.46, +37.4

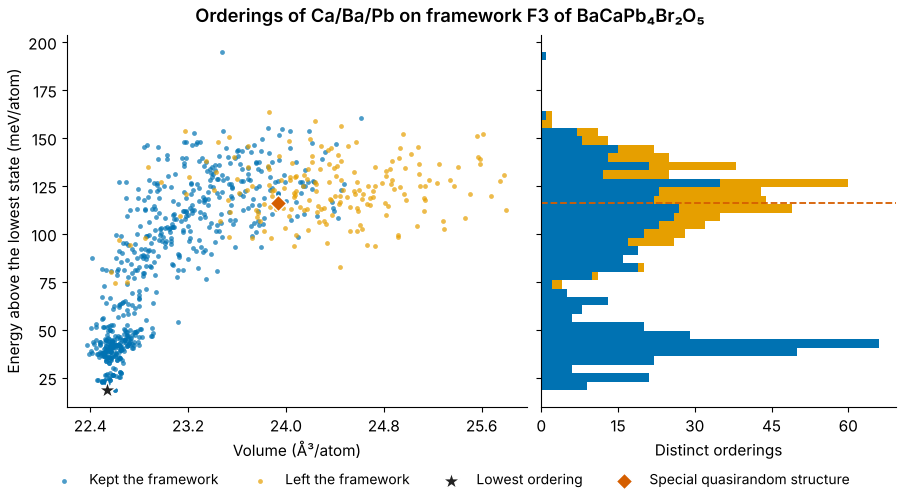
A sample of 781 orderings of Ca/Ba/Pb in the 52-atom cell of framework F3, weighted towards low energies, lies from +18.6 to +194.8 meV/atom once relaxed. The special quasirandom structure lies at +116.3. In 189 the atoms left the framework.
